# The statistical mechanics of KTlV6Ag2Au2O18 (part 1 of 2)

The nominal charges in KTlV6Ag2Au2O18 are K +1, Tl +1, V +5, Ag +1, Au +1 and O -2. This works out the orderings within each of its polymorphs, which polymorph is lowest at each temperature, and whether it would split into other compounds. These energies come from a learned interatomic potential, not from DFT, and are for static structures at zero pressure. Heights are in meV per atom above the lowest state that the search found. A structure is given by its space group, its conventional cell in Å and degrees, and one atom of each site, with its Wyckoff position and fractional coordinates. Wave vectors and meshes refer to the primitive cell that was calculated, which isn't always the one printed. An atom's neighbours are those within 1.2 times the distance of its nearest, with each distance scaled by the two atoms' covalent radii, and any within the sum of those radii.

## Exchanges

The energy in eV to exchange two atoms and relax, from the cheapest to the dearest exchange tried:
In S1, in a cell of 60 atoms: K with V, 4.03 to 7.69; K with Ag, 0.40 to 0.72; K with Au, 0.32 to 2.24; K with Tl, 0.24 to 0.25; V with Ag, 1.26 to 7.27; V with Au, 1.56 to 6.40; V with Tl, 2.76 to 5.89; Ag with Au, 0.06 to 1.16; Ag with Tl, 0.32 to 0.98; Au with Tl, 0.73 to 1.44.
In S5, in a cell of 60 atoms: K with V, 4.07 to 7.94; K with Ag, 0.61 to 1.02; K with Au, 0.82 to 1.77; K with Tl, 0.26 to 0.48; V with Ag, 2.05 to 7.67; V with Au, 3.88 to 7.48; V with Tl, 3.49 to 5.37; Ag with Au, 0.02 to 1.07; Ag with Tl, 0.63 to 0.92; Au with Tl, 0.65 to 1.22.
In S6, in a cell of 60 atoms: K with V, 4.75 to 7.32; K with Ag, 0.64 to 1.00; K with Au, 0.83 to 1.37; K with Tl, 0.25 to 0.49; V with Ag, 2.56 to 7.31; V with Au, 2.54 to 6.42; V with Tl, 3.69 to 6.90; Ag with Au, 0.03 to 1.07; Ag with Tl, 0.64 to 0.89; Au with Tl, 0.63 to 0.97.
In S7, in a cell of 60 atoms: K with V, 4.01 to 8.47; K with Ag, 0.50 to 1.26; K with Au, 0.82 to 1.41; K with Tl, 0.23 to 0.46; V with Ag, 1.28 to 6.74; V with Au, 1.23 to 7.67; V with Tl, 3.37 to 6.76; Ag with Au, -0.02 to 1.06; Ag with Tl, 0.64 to 0.98; Au with Tl, 0.87 to 1.35.
In S8, in a cell of 60 atoms: K with V, 3.94 to 6.64; K with Ag, 0.60 to 1.14; K with Au, 1.10 to 1.79; K with Tl, 0.21 to 0.43; V with Ag, 2.90 to 6.76; V with Au, 1.28 to 6.99; V with Tl, 2.62 to 6.76; Ag with Au, 0.02 to 1.24; Ag with Tl, 0.53 to 0.97; Au with Tl, 0.82 to 1.42.
In S9, in a cell of 60 atoms: K with V, 4.26 to 8.35; K with Ag, 0.62 to 1.00; K with Au, 0.84 to 1.93; K with Tl, 0.19 to 0.46; V with Ag, 2.79 to 6.35; V with Au, 3.65 to 6.44; V with Tl, 3.85 to 6.34; Ag with Au, -0.02 to 0.98; Ag with Tl, 0.56 to 0.86; Au with Tl, 0.61 to 1.43.
In S10, in a cell of 60 atoms: K with V, 3.66 to 8.44; K with Ag, 0.57 to 1.32; K with Au, 0.94 to 1.58; K with Tl, 0.25 to 0.49; V with Ag, 2.52 to 6.67; V with Au, 1.64 to 7.64; V with Tl, 2.50 to 7.12; Ag with Au, -0.03 to 1.15; Ag with Tl, 0.61 to 1.11; Au with Tl, 0.55 to 1.13.
In S11, in a cell of 60 atoms: K with V, 3.54 to 7.99; K with Ag, 0.58 to 0.98; K with Au, 0.77 to 1.34; K with Tl, 0.22 to 0.48; V with Ag, 2.55 to 7.05; V with Au, 4.01 to 7.51; V with Tl, 4.11 to 5.12; Ag with Au, 0.02 to 0.98; Ag with Tl, 0.51 to 0.86; Au with Tl, 0.60 to 1.18.
In S13, in a cell of 60 atoms: K with V, 4.10 to 7.57; K with Ag, 0.00 to 0.91; K with Au, 0.28 to 1.68; K with Tl, 0.22 to 0.30; V with Ag, 3.64 to 5.81; V with Au, 4.58 to 7.49; V with Tl, 3.73 to 6.38; Ag with Au, 0.09 to 0.78; Ag with Tl, 0.26 to 0.99; Au with Tl, 0.40 to 1.35.
In S3247, in a cell of 60 atoms: K with V, 1.50 to 6.16; K with Ag, 0.27 to 0.60; K with Au, 0.60 to 0.80; K with Tl, 0.10; V with Ag, 1.82 to 4.97; V with Au, 0.98 to 6.13; V with Tl, 2.05 to 4.81; Ag with Au, 0.79 to 0.88; Ag with Tl, 0.43 to 0.72; Au with Tl, 0.15 to 0.58.

## Framework F1

Framework F1 was taken from state S1. In its cell of 60 atoms, K, Ag, Au and Tl share sites, which gives 207900 arrangements. With the shared sites taken as alike it has space group P1, and 1 symmetry operations map the cell on itself. 1991 distinct ones were relaxed. A lattice cluster expansion proposed most of them, by importance sampling, but every energy is the potential's own. In 1695 the atoms left the framework as they relaxed. Most random orderings don't keep this framework.

The lowest ordering of F1:
P1; a 8.598, b 9.879, c 10.727, α 110.7, β 104.6, γ 92.5
K 0.011 0.515 0.496
K 0.005 0.519 0.838
Tl 0.838 0.090 0.676
Tl 0.842 0.096 0.319
V 0.569 0.362 0.542
V 0.252 0.281 0.622
V 0.440 0.622 0.772
V 0.743 0.717 0.694
V 0.571 0.351 0.873
V 0.253 0.281 0.955
V 0.447 0.627 0.105
V 0.745 0.706 0.024
V 0.567 0.350 0.210
V 0.247 0.281 0.287
V 0.440 0.632 0.441
V 0.734 0.723 0.361
Ag 0.895 0.366 0.098
Ag 0.411 0.968 0.046
Ag 0.417 0.970 0.722
Ag 0.419 0.973 0.382
Au 0.109 0.917 0.808
Au 0.108 0.914 0.167
Au 0.104 0.632 0.228
Au 0.105 0.922 0.493
O 0.719 0.664 0.840
O 0.252 0.535 0.714
O 0.603 0.190 0.492
O 0.951 0.734 0.727
O 0.300 0.324 0.478
O 0.056 0.282 0.591
O 0.505 0.389 0.705
O 0.753 0.459 0.605
O 0.498 0.604 0.610
O 0.273 0.097 0.560
O 0.702 0.883 0.743
O 0.421 0.797 0.828
O 0.698 0.662 0.171
O 0.267 0.520 0.028
O 0.606 0.182 0.811
O 0.965 0.720 0.098
O 0.316 0.314 0.810
O 0.057 0.280 0.913
O 0.512 0.370 0.036
O 0.759 0.450 0.942
O 0.516 0.601 0.945
O 0.274 0.095 0.896
O 0.713 0.874 0.073
O 0.408 0.796 0.147
O 0.688 0.670 0.501
O 0.241 0.543 0.356
O 0.598 0.178 0.173
O 0.942 0.745 0.425
O 0.306 0.313 0.142
O 0.050 0.281 0.248
O 0.492 0.389 0.371
O 0.751 0.445 0.281
O 0.501 0.606 0.278
O 0.264 0.097 0.233
O 0.690 0.890 0.401
O 0.417 0.804 0.494
K has 8 or 9 O at 2.63–3.00 Å; Tl has 6 O at 2.63–3.12 Å; V has 4 or 5 O at 1.61–2.15 Å (uncounted ones from 2.19); Ag has 4 to 6 O at 2.22–2.63 Å; Au has 2 O at 1.98–2.06 Å.
Volume 13.60 Å³/atom. Energy 0.0 meV/atom.

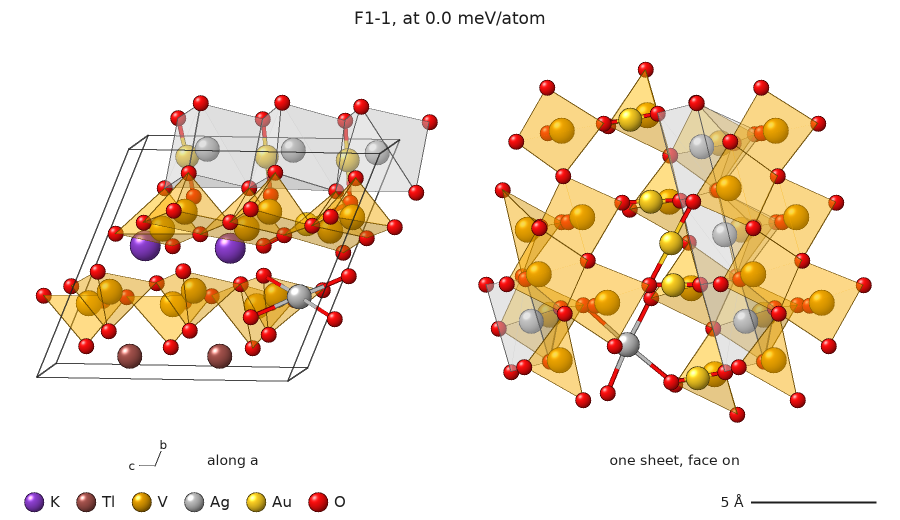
F1-1, at 0.0 meV/atom, seen along a (left) and as one sheet, face on (right), with its conventional cell outlined. Polyhedra are drawn round V and Ag where four to nine neighbours enclose it, and the bonds of K and Tl are left out.

The special quasirandom structure of F1, relaxed:
P1; a 8.499, b 10.435, c 10.615, α 104.3, β 110.8, γ 90.2
K 0.519 0.011 0.190
K 0.873 0.090 0.682
Tl 0.992 0.501 0.467
Tl 0.469 0.973 0.761
V 0.584 0.366 0.556
V 0.271 0.253 0.610
V 0.412 0.600 0.753
V 0.742 0.693 0.698
V 0.607 0.316 0.883
V 0.292 0.222 0.944
V 0.388 0.669 0.095
V 0.690 0.746 0.020
V 0.587 0.351 0.225
V 0.263 0.272 0.281
V 0.409 0.634 0.436
V 0.694 0.759 0.374
Ag 0.036 0.466 0.786
Ag 0.008 0.416 0.035
Ag 0.149 0.857 0.865
Ag 0.080 0.912 0.431
Au 0.467 0.003 0.481
Au 0.086 0.943 0.173
Au 0.059 0.662 0.220
Au 0.899 0.109 0.255
O 0.673 0.657 0.843
O 0.259 0.476 0.703
O 0.650 0.222 0.516
O 0.951 0.692 0.755
O 0.309 0.315 0.470
O 0.070 0.254 0.580
O 0.524 0.354 0.707
O 0.765 0.470 0.635
O 0.479 0.574 0.596
O 0.274 0.085 0.529
O 0.721 0.853 0.734
O 0.312 0.731 0.735
O 0.644 0.751 0.184
O 0.245 0.540 0.021
O 0.718 0.190 0.861
O 0.921 0.780 0.108
O 0.356 0.237 0.794
O 0.100 0.270 0.882
O 0.531 0.297 0.030
O 0.737 0.452 0.977
O 0.478 0.636 0.952
O 0.270 0.059 0.925
O 0.638 0.889 0.999
O 0.285 0.805 0.085
O 0.664 0.671 0.500
O 0.212 0.549 0.328
O 0.723 0.239 0.275
O 0.903 0.760 0.430
O 0.339 0.287 0.138
O 0.069 0.302 0.214
O 0.494 0.392 0.370
O 0.695 0.493 0.260
O 0.456 0.669 0.281
O 0.255 0.099 0.242
O 0.661 0.919 0.437
O 0.356 0.777 0.501
K has 6 or 7 O at 2.62–3.05 Å; Tl has 6 or 8 O at 2.56–3.13 Å; V has 4 or 5 O at 1.60–2.16 Å (uncounted ones from 2.20); Ag has 2 to 5 O at 2.17–2.53 Å; Au has 1 or 2 O at 1.97–2.05 Å; Au–Au contacts of 2.56 Å.
Volume 14.14 Å³/atom. Energy +51.3 meV/atom.

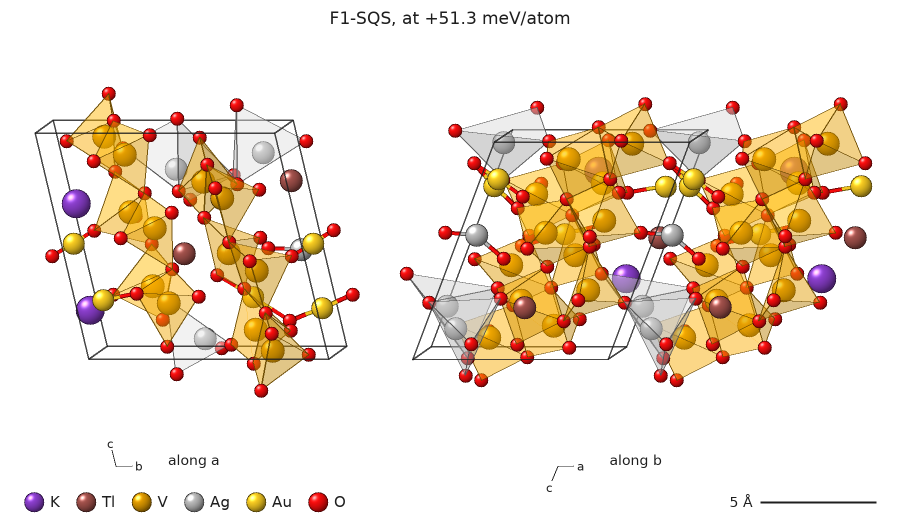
F1-SQS, at +51.3 meV/atom, seen along a (left) and along b (right), with its conventional cell outlined. Polyhedra are drawn round V and Ag where four to nine neighbours enclose it, and the bonds of K and Tl are left out.

## Framework F2

Framework F2 was taken from state S11. In its cell of 60 atoms, K, Ag, Au and Tl share sites, which gives 207900 arrangements. With the shared sites taken as alike it has space group P1, and 1 symmetry operations map the cell on itself. 877 distinct ones were relaxed. A lattice cluster expansion proposed most of them, by importance sampling, but every energy is the potential's own. In 587 the atoms left the framework as they relaxed.

At 300 K, kT = 0.02585 eV. For F2, the 10 largest terms g exp(−ΔE/kT), with ΔE in eV for the cell of 60 atoms above its lowest ordering, and g the number of arrangements that an ordering stands for:
1 × exp(−0.0000/0.02585) = 1
1 × exp(−0.0212/0.02585) = 0.4407
1 × exp(−0.2155/0.02585) = 0.0002396
1 × exp(−0.2266/0.02585) = 0.0001559
1 × exp(−0.2640/0.02585) = 3.673e-05
1 × exp(−0.2851/0.02585) = 1.626e-05
1 × exp(−0.2972/0.02585) = 1.018e-05
1 × exp(−0.3418/0.02585) = 1.814e-06
1 × exp(−0.3694/0.02585) = 6.223e-07
1 × exp(−0.4104/0.02585) = 1.275e-07
The other 867 orderings add 1.891e-07.
Z = 1.441, so F = −kT ln Z = -0.0094 eV for the cell, or -0.16 meV/atom. The mean ΔE is 0.0066 eV, so S = ln Z + ⟨ΔE⟩/kT = 0.365 + 0.253 = 0.619 k for the cell, against ln 207900 = 12.245 k for a random arrangement.

At 900 K, kT = 0.07756 eV. For F2, the 10 largest terms g exp(−ΔE/kT), with ΔE in eV for the cell of 60 atoms above its lowest ordering, and g the number of arrangements that an ordering stands for:
1 × exp(−0.0000/0.07756) = 1
1 × exp(−0.0212/0.07756) = 0.761
1 × exp(−0.2155/0.07756) = 0.06211
1 × exp(−0.2266/0.07756) = 0.05382
1 × exp(−0.2640/0.07756) = 0.03324
1 × exp(−0.2851/0.07756) = 0.02534
1 × exp(−0.2972/0.07756) = 0.02167
1 × exp(−0.3418/0.07756) = 0.0122
1 × exp(−0.3694/0.07756) = 0.008538
2.859 × exp(−0.4913/0.07756) = 0.005068
The other 867 orderings add 0.0437.
Z = 2.027, so F = −kT ln Z = -0.0548 eV for the cell, or -0.91 meV/atom. The mean ΔE is 0.0484 eV, so S = ln Z + ⟨ΔE⟩/kT = 0.706 + 0.624 = 1.330 k for the cell, against ln 207900 = 12.245 k for a random arrangement.

For F2 against temperature: the mean energy and the free energy of the arrangements (meV/atom above the lowest state, without vibrations), their entropy and heat capacity (k per atom), the lowest ordering's share, and the Warren–Cowley parameters of nearest shared sites (K-Ag, K-Au, K-Tl, Ag-Au, Ag-Tl, Au-Tl), which are negative where unlike neighbours are commoner than by chance. Where the atoms' sizes differ much, that shell can miss the longer bonds, and since the parameters are normalised by the overall composition they can then pass their usual bounds. An ordering's symmetry copies count as arrangements here. A random arrangement's entropy is 0.204 k per atom.
100 K: E +2.9, F +2.8, S 0.005, C 0.007, lowest 92%, α 1.00 1.00 1.00 -2.11 0.03 0.17
200 K: E +2.9, F +2.8, S 0.009, C 0.004, lowest 77%, α 1.00 1.00 1.00 -2.05 -0.10 0.30
300 K: E +2.9, F +2.7, S 0.010, C 0.003, lowest 69%, α 1.00 1.00 1.00 -2.01 -0.18 0.38
450 K: E +3.0, F +2.5, S 0.012, C 0.005, lowest 63%, α 1.00 1.00 1.00 -1.99 -0.23 0.43
600 K: E +3.1, F +2.4, S 0.014, C 0.011, lowest 58%, α 1.00 1.00 1.00 -1.97 -0.26 0.46
750 K: E +3.3, F +2.2, S 0.017, C 0.021, lowest 54%, α 1.00 1.00 1.00 -1.96 -0.27 0.47
900 K: E +3.6, F +1.9, S 0.022, C 0.035, lowest 49%, α 0.99 0.99 1.00 -1.94 -0.27 0.48
1050 K: E +4.2, F +1.6, S 0.029, C 0.054, lowest 44%, α 0.97 0.98 1.00 -1.91 -0.25 0.48; 2.5% rests on samples worth 8 independent ones
1200 K: E +5.1, F +1.2, S 0.038, C 0.078, lowest 38%, α 0.94 0.95 0.99 -1.86 -0.22 0.47; 5.9% rests on samples worth 10 independent ones
1500 K: E +7.7, F -0.1, S 0.060, C 0.122, lowest 26%, α 0.86 0.86 0.98 -1.74 -0.13 0.43; 1.9% has left the framework; 19% rests on samples worth 15 independent ones
1800 K: E +11.1, F -2.0, S 0.084, C 0.135, lowest 16%, α 0.74 0.74 0.97 -1.57 -0.04 0.38; 3.2% has left the framework; 36% rests on samples worth 19 independent ones

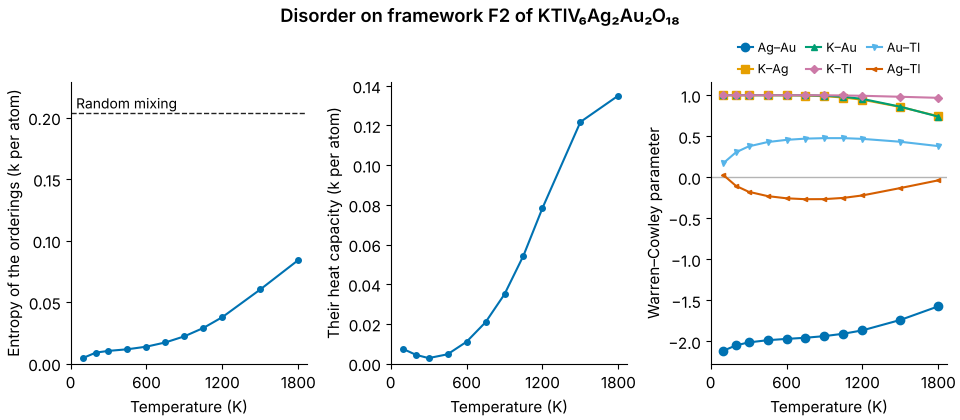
The orderings of framework F2 in equilibrium, without vibrations. Their entropy is 0.010 k per atom at 300 K and 0.022 at 900 K, against 0.204 for random mixing. A negative Warren–Cowley parameter means that unlike neighbours are commoner than by chance.

The lowest ordering of F2:
P1; a 8.600, b 9.871, c 10.737, α 110.7, β 104.6, γ 92.2
K 0.003 0.496 0.164
K 0.002 0.509 0.509
Tl 0.841 0.081 0.312
Tl 0.837 0.060 0.680
V 0.569 0.344 0.545
V 0.257 0.267 0.624
V 0.439 0.614 0.775
V 0.739 0.701 0.699
V 0.565 0.341 0.879
V 0.249 0.283 0.961
V 0.442 0.623 0.113
V 0.737 0.706 0.031
V 0.570 0.346 0.213
V 0.246 0.272 0.293
V 0.440 0.612 0.443
V 0.738 0.709 0.366
Ag 0.418 0.962 0.727
Ag 0.122 0.646 0.905
Ag 0.408 0.960 0.047
Ag 0.410 0.960 0.389
Au 0.907 0.379 0.771
Au 0.099 0.913 0.823
Au 0.104 0.908 0.158
Au 0.108 0.906 0.490
O 0.696 0.654 0.840
O 0.255 0.517 0.709
O 0.605 0.175 0.496
O 0.953 0.723 0.747
O 0.319 0.303 0.482
O 0.062 0.263 0.572
O 0.508 0.372 0.708
O 0.764 0.445 0.627
O 0.507 0.589 0.614
O 0.279 0.081 0.571
O 0.695 0.867 0.742
O 0.405 0.786 0.822
O 0.694 0.658 0.175
O 0.252 0.530 0.043
O 0.608 0.173 0.827
O 0.948 0.726 0.082
O 0.311 0.307 0.813
O 0.051 0.296 0.902
O 0.491 0.367 0.040
O 0.744 0.447 0.956
O 0.499 0.597 0.949
O 0.255 0.097 0.904
O 0.693 0.871 0.074
O 0.415 0.795 0.166
O 0.702 0.653 0.507
O 0.254 0.517 0.380
O 0.593 0.172 0.168
O 0.947 0.726 0.409
O 0.288 0.313 0.147
O 0.052 0.270 0.268
O 0.509 0.376 0.378
O 0.756 0.435 0.274
O 0.503 0.590 0.280
O 0.269 0.087 0.232
O 0.695 0.875 0.414
O 0.412 0.785 0.494
K has 9 O at 2.62–3.10 Å (uncounted ones from 3.16); Tl has 5 or 6 O at 2.59–3.12 Å; V has 4 or 5 O at 1.62–2.17 Å (uncounted ones from 2.25); Ag has 4 or 6 O at 2.29–2.65 Å; Au has 2 O at 1.98–2.05 Å.
Volume 13.61 Å³/atom. Energy +2.8 meV/atom.

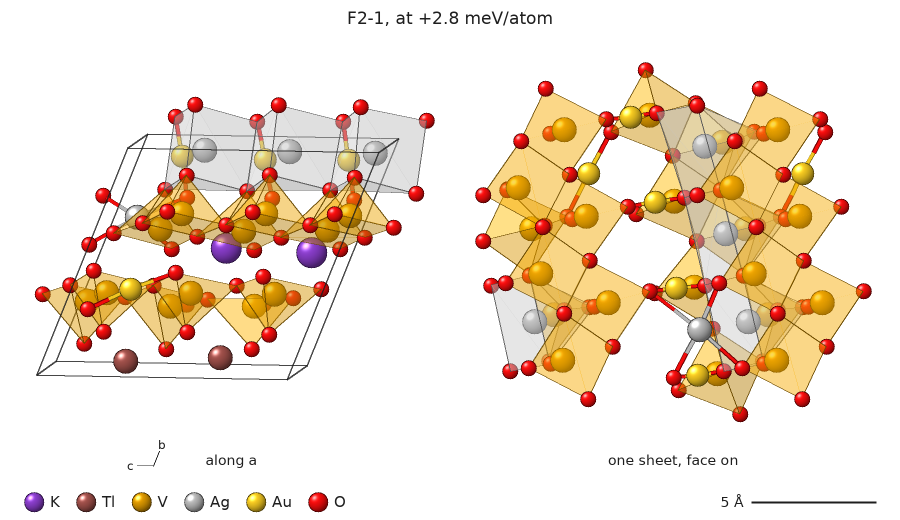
F2-1, at +2.8 meV/atom, seen along a (left) and as one sheet, face on (right), with its conventional cell outlined. Polyhedra are drawn round V and Ag where four to nine neighbours enclose it, and the bonds of K and Tl are left out.

The special quasirandom structure of F2, relaxed:
P1; a 9.183, b 9.916, c 10.525, α 101.8, β 113.4, γ 93.7
K 0.981 0.424 0.079
K 0.489 0.012 0.145
Tl 0.939 0.049 0.310
Tl 0.894 0.036 0.622
V 0.570 0.337 0.573
V 0.283 0.237 0.624
V 0.414 0.667 0.745
V 0.711 0.706 0.687
V 0.566 0.328 0.919
V 0.234 0.245 0.947
V 0.405 0.636 0.079
V 0.719 0.730 0.033
V 0.632 0.358 0.271
V 0.245 0.249 0.282
V 0.406 0.610 0.401
V 0.699 0.734 0.361
Ag 0.489 0.979 0.524
Ag 0.931 0.367 0.639
Ag 0.141 0.867 0.202
Ag 0.159 0.823 0.513
Au 0.012 0.531 0.483
Au 0.542 0.018 0.838
Au 0.078 0.599 0.868
Au 0.088 0.897 0.844
O 0.657 0.682 0.836
O 0.230 0.572 0.646
O 0.642 0.189 0.563
O 0.928 0.720 0.769
O 0.334 0.298 0.486
O 0.089 0.252 0.565
O 0.507 0.336 0.725
O 0.728 0.467 0.660
O 0.482 0.611 0.596
O 0.281 0.066 0.577
O 0.699 0.870 0.698
O 0.389 0.834 0.742
O 0.643 0.689 0.166
O 0.244 0.498 0.985
O 0.687 0.204 0.931
O 0.914 0.719 0.106
O 0.332 0.284 0.825
O 0.046 0.251 0.847
O 0.513 0.323 0.082
O 0.686 0.477 0.990
O 0.453 0.654 0.923
O 0.246 0.070 0.924
O 0.710 0.898 0.064
O 0.332 0.777 0.114
O 0.659 0.656 0.495
O 0.247 0.488 0.332
O 0.723 0.222 0.295
O 0.897 0.785 0.437
O 0.246 0.292 0.122
O 0.053 0.240 0.249
O 0.518 0.359 0.379
O 0.785 0.497 0.332
O 0.473 0.590 0.252
O 0.277 0.083 0.261
O 0.631 0.884 0.383
O 0.331 0.760 0.401
K has 6 or 8 O at 2.55–3.05 Å; Tl has 4 or 6 O at 2.42–3.00 Å; V has 4 or 5 O at 1.62–2.17 Å (uncounted ones from 2.24); Ag has 3 to 5 O at 2.18–2.61 Å; Au has 2 O at 1.97–2.03 Å.
Volume 14.16 Å³/atom. Energy +36.7 meV/atom.

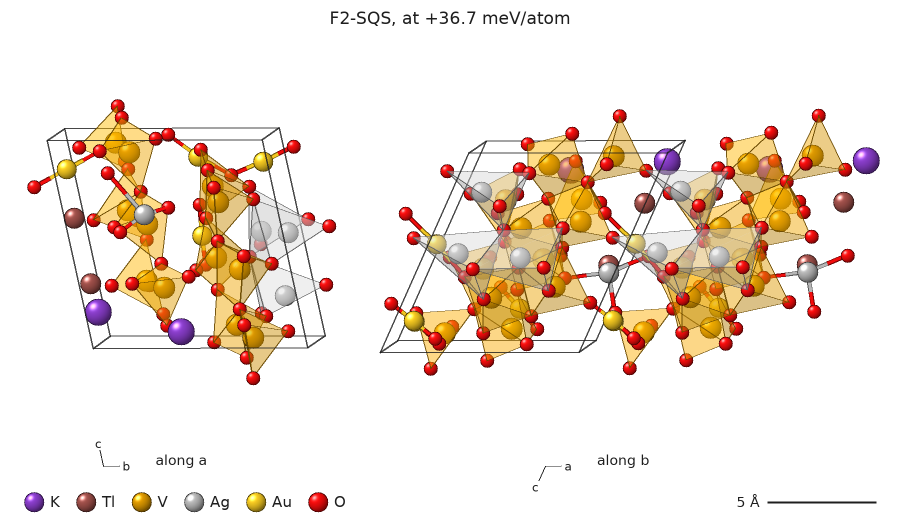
F2-SQS, at +36.7 meV/atom, seen along a (left) and along b (right), with its conventional cell outlined. Polyhedra are drawn round V and Ag where four to nine neighbours enclose it, and the bonds of K and Tl are left out.

## Framework F3

Framework F3 was taken from state S13. In its cell of 60 atoms, K, Ag, Au and Tl share sites, which gives 207900 arrangements. With the shared sites taken as alike it has space group P1, and 1 symmetry operations map the cell on itself. 977 distinct ones were relaxed. A lattice cluster expansion proposed most of them, by importance sampling, but every energy is the potential's own. In 562 the atoms left the framework as they relaxed.

At 300 K, kT = 0.02585 eV. For F3, the 10 largest terms g exp(−ΔE/kT), with ΔE in eV for the cell of 60 atoms above its lowest ordering, and g the number of arrangements that an ordering stands for:
1 × exp(−0.0000/0.02585) = 1
1 × exp(−0.1696/0.02585) = 0.001417
1 × exp(−0.1751/0.02585) = 0.001145
1 × exp(−0.1964/0.02585) = 0.0005011
1 × exp(−0.2112/0.02585) = 0.0002831
1 × exp(−0.2134/0.02585) = 0.0002598
1 × exp(−0.2506/0.02585) = 6.177e-05
1 × exp(−0.2557/0.02585) = 5.071e-05
1 × exp(−0.2636/0.02585) = 3.733e-05
1 × exp(−0.3192/0.02585) = 4.342e-06
The other 967 orderings add 1.093e-05.
Z = 1.004, so F = −kT ln Z = -0.0001 eV for the cell, or 0.00 meV/atom. The mean ΔE is 0.0007 eV, so S = ln Z + ⟨ΔE⟩/kT = 0.004 + 0.027 = 0.031 k for the cell, against ln 207900 = 12.245 k for a random arrangement.

At 900 K, kT = 0.07756 eV. For F3, the 10 largest terms g exp(−ΔE/kT), with ΔE in eV for the cell of 60 atoms above its lowest ordering, and g the number of arrangements that an ordering stands for:
1 × exp(−0.0000/0.07756) = 1
1 × exp(−0.1696/0.07756) = 0.1123
1 × exp(−0.1751/0.07756) = 0.1046
1 × exp(−0.1964/0.07756) = 0.07943
1 × exp(−0.2112/0.07756) = 0.06566
1 × exp(−0.2134/0.07756) = 0.06381
1 × exp(−0.2506/0.07756) = 0.03953
1 × exp(−0.2557/0.07756) = 0.03701
1 × exp(−0.2636/0.07756) = 0.03342
1 × exp(−0.3192/0.07756) = 0.01631
The other 967 orderings add 0.2754.
Z = 1.828, so F = −kT ln Z = -0.0468 eV for the cell, or -0.78 meV/atom. The mean ΔE is 0.1318 eV, so S = ln Z + ⟨ΔE⟩/kT = 0.603 + 1.700 = 2.303 k for the cell, against ln 207900 = 12.245 k for a random arrangement.

For F3 against temperature: the mean energy and the free energy of the arrangements (meV/atom above the lowest state, without vibrations), their entropy and heat capacity (k per atom), the lowest ordering's share, and the Warren–Cowley parameters of nearest shared sites (K-Ag, K-Au, K-Tl, Ag-Au, Ag-Tl, Au-Tl), which are negative where unlike neighbours are commoner than by chance. Where the atoms' sizes differ much, that shell can miss the longer bonds, and since the parameters are normalised by the overall composition they can then pass their usual bounds. An ordering's symmetry copies count as arrangements here. A random arrangement's entropy is 0.204 k per atom.
100 K: E +0.7, F +0.7, S 0.000, C 0.000, lowest 100%, α 1.00 1.00 1.00 -1.46 -0.64 0.18; 100% has left the framework
200 K: E +0.7, F +0.7, S 0.000, C 0.000, lowest 100%, α 1.00 1.00 1.00 -1.46 -0.64 0.18; 100% has left the framework
300 K: E +0.7, F +0.7, S 0.001, C 0.003, lowest 100%, α 1.00 1.00 1.00 -1.46 -0.63 0.18; 100% has left the framework
450 K: E +0.8, F +0.7, S 0.004, C 0.018, lowest 96%, α 0.99 0.99 1.00 -1.46 -0.59 0.17; 97% has left the framework
600 K: E +1.2, F +0.6, S 0.013, C 0.042, lowest 86%, α 0.98 0.97 1.00 -1.48 -0.48 0.15; 92% has left the framework
750 K: E +1.9, F +0.3, S 0.025, C 0.066, lowest 71%, α 0.95 0.93 1.00 -1.48 -0.33 0.12; 83% has left the framework; 1.7% rests on samples worth 17 independent ones
900 K: E +2.9, F -0.1, S 0.038, C 0.082, lowest 55%, α 0.92 0.89 1.00 -1.48 -0.16 0.10; 72% has left the framework; 4.7% rests on samples worth 21 independent ones
1050 K: E +4.0, F -0.7, S 0.052, C 0.087, lowest 41%, α 0.90 0.84 1.00 -1.45 -0.01 0.09; 62% has left the framework; 9.3% rests on samples worth 26 independent ones
1200 K: E +5.1, F -1.4, S 0.063, C 0.085, lowest 29%, α 0.87 0.80 1.00 -1.43 0.11 0.09; 52% has left the framework; 15% rests on samples worth 32 independent ones
1500 K: E +7.2, F -3.3, S 0.081, C 0.079, lowest 16%, α 0.83 0.72 1.00 -1.37 0.28 0.11; 39% has left the framework; 26% rests on samples worth 43 independent ones
1800 K: E +9.2, F -5.6, S 0.096, C 0.079, lowest 8.8%, α 0.80 0.66 0.99 -1.31 0.36 0.14; 29% has left the framework; 37% rests on samples worth 53 independent ones

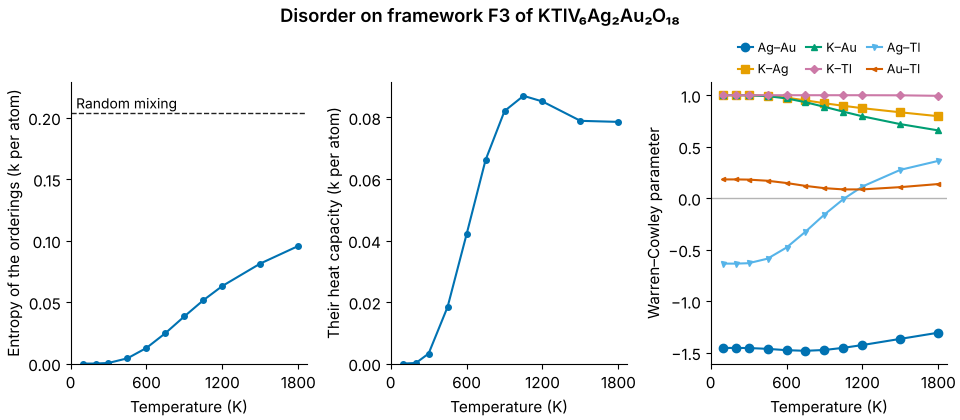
The orderings of framework F3 in equilibrium, without vibrations. Their entropy is 0.001 k per atom at 300 K and 0.038 at 900 K, against 0.204 for random mixing. A negative Warren–Cowley parameter means that unlike neighbours are commoner than by chance; up to 100% of the weight is on orderings that left the framework.

The lowest ordering of F3:
P1; a 8.417, b 9.942, c 10.734, α 111.5, β 99.8, γ 94.1
K 0.997 0.508 0.492
K 0.004 0.508 0.838
Tl 0.839 0.087 0.683
Tl 0.828 0.080 0.310
V 0.569 0.345 0.538
V 0.240 0.273 0.632
V 0.428 0.615 0.772
V 0.733 0.707 0.684
V 0.558 0.347 0.868
V 0.245 0.270 0.968
V 0.435 0.625 0.113
V 0.726 0.714 0.014
V 0.562 0.345 0.201
V 0.248 0.270 0.300
V 0.438 0.612 0.443
V 0.735 0.699 0.345
Ag 0.408 0.962 0.046
Ag 0.410 0.960 0.717
Ag 0.411 0.964 0.394
Ag 0.892 0.358 0.095
Au 0.096 0.628 0.217
Au 0.097 0.908 0.813
Au 0.101 0.913 0.140
Au 0.101 0.907 0.472
O 0.681 0.658 0.825
O 0.243 0.516 0.707
O 0.603 0.173 0.486
O 0.943 0.723 0.724
O 0.302 0.301 0.484
O 0.043 0.271 0.601
O 0.495 0.374 0.703
O 0.752 0.441 0.600
O 0.502 0.590 0.608
O 0.260 0.088 0.580
O 0.690 0.871 0.727
O 0.394 0.786 0.822
O 0.687 0.659 0.156
O 0.236 0.539 0.077
O 0.594 0.177 0.814
O 0.934 0.739 0.040
O 0.294 0.314 0.823
O 0.047 0.273 0.942
O 0.489 0.376 0.035
O 0.742 0.447 0.928
O 0.481 0.597 0.944
O 0.263 0.087 0.904
O 0.679 0.878 0.067
O 0.416 0.798 0.173
O 0.707 0.654 0.491
O 0.255 0.513 0.386
O 0.600 0.177 0.149
O 0.956 0.716 0.359
O 0.306 0.305 0.154
O 0.050 0.267 0.270
O 0.506 0.372 0.370
O 0.751 0.446 0.257
O 0.504 0.595 0.278
O 0.273 0.085 0.241
O 0.704 0.868 0.402
O 0.406 0.784 0.496
K has 8 or 9 O at 2.62–3.01 Å; Tl has 6 O at 2.63–3.14 Å; V has 4 or 5 O at 1.62–2.19 Å (uncounted ones from 2.20); Ag has 4 or 6 O at 2.23–2.71 Å; Au has 2 O at 1.98–2.06 Å.
Volume 13.58 Å³/atom. Energy +0.7 meV/atom.

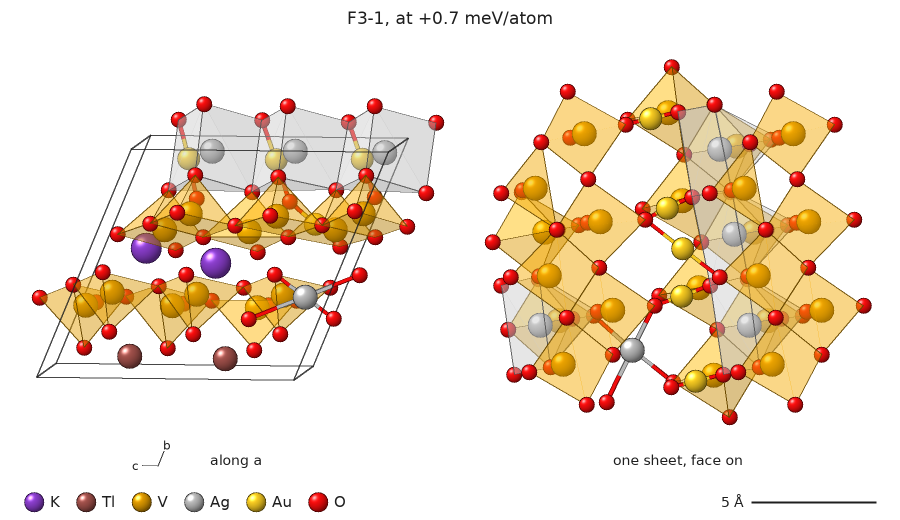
F3-1, at +0.7 meV/atom, seen along a (left) and as one sheet, face on (right), with its conventional cell outlined. Polyhedra are drawn round V and Ag where four to nine neighbours enclose it, and the bonds of K and Tl are left out.

The special quasirandom structure of F3, relaxed:
P1; a 9.107, b 10.182, c 10.266, α 109.5, β 109.2, γ 91.8
K 0.464 0.999 0.050
K 0.453 0.976 0.386
Tl 0.004 0.492 0.797
Tl 0.830 0.116 0.971
V 0.565 0.363 0.556
V 0.263 0.253 0.597
V 0.392 0.597 0.760
V 0.701 0.724 0.732
V 0.571 0.370 0.906
V 0.195 0.212 0.891
V 0.409 0.616 0.100
V 0.774 0.759 0.081
V 0.628 0.384 0.248
V 0.256 0.264 0.254
V 0.423 0.632 0.436
V 0.748 0.741 0.408
Ag 0.403 0.956 0.712
Ag 0.019 0.499 0.143
Ag 0.870 0.119 0.599
Ag 0.104 0.867 0.403
Au 0.008 0.498 0.495
Au 0.060 0.897 0.824
Au 0.110 0.912 0.143
Au 0.913 0.073 0.324
O 0.659 0.683 0.893
O 0.215 0.487 0.642
O 0.640 0.217 0.533
O 0.902 0.750 0.809
O 0.327 0.297 0.456
O 0.061 0.220 0.508
O 0.485 0.373 0.710
O 0.720 0.491 0.657
O 0.476 0.603 0.618
O 0.304 0.093 0.563
O 0.647 0.881 0.778
O 0.346 0.753 0.809
O 0.718 0.697 0.195
O 0.227 0.546 0.062
O 0.563 0.198 0.869
O 0.969 0.736 0.109
O 0.272 0.293 0.796
O 0.004 0.225 0.844
O 0.534 0.422 0.087
O 0.759 0.432 0.967
O 0.442 0.547 0.921
O 0.221 0.036 0.826
O 0.759 0.936 0.131
O 0.402 0.782 0.120
O 0.673 0.693 0.540
O 0.266 0.509 0.332
O 0.680 0.230 0.195
O 0.943 0.764 0.476
O 0.283 0.274 0.082
O 0.071 0.273 0.219
O 0.512 0.375 0.361
O 0.797 0.505 0.353
O 0.511 0.633 0.296
O 0.263 0.084 0.199
O 0.718 0.906 0.449
O 0.351 0.783 0.471
K has 6 O at 2.48–2.76 Å; Tl has 5 or 6 O at 2.51–3.03 Å; V has 4 or 5 O at 1.61–2.17 Å, not counting any longer bonds; Ag has 4 to 6 O at 2.23–2.68 Å; Au has 2 O at 1.97–2.02 Å.
Volume 13.94 Å³/atom. Energy +33.5 meV/atom.

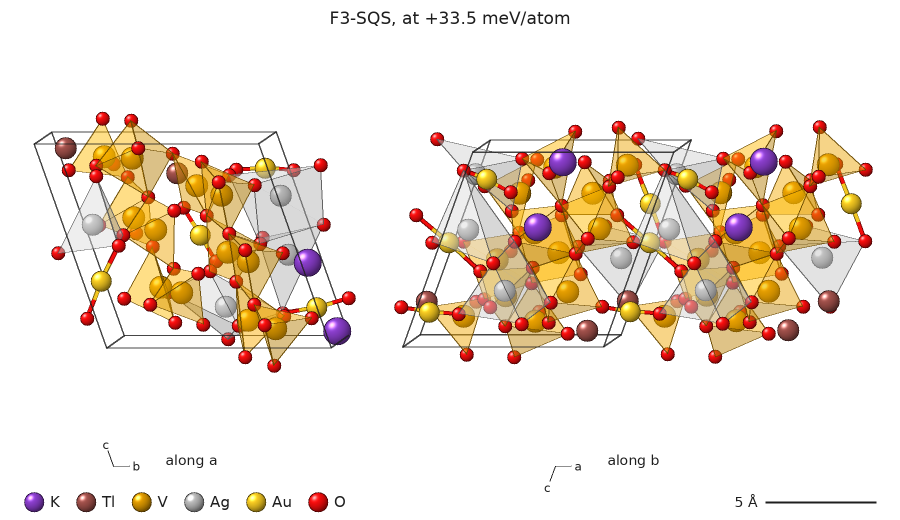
F3-SQS, at +33.5 meV/atom, seen along a (left) and along b (right), with its conventional cell outlined. Polyhedra are drawn round V and Ag, and the bonds of K and Tl are left out.
